# Growing a film: the amorphous limit and substrates: Ca3Cr2Ga2O3F18, polymorph F1

The nominal charges in Ca3Cr2Ga2O3F18 are Ca +2, Cr +6, Ga +3, O -2 and F -1.

Five copies of S1, of 112 atoms each, were melted in the learned potential at 2000 K, which is superheated and no melting point, and held there for 8 ps. Each liquid was relaxed as it stood, and also cooled from 1500 to 400 K at 34.4 K/ps and then relaxed.

To melt it, the crystal was expanded and heated in steps. The slowest element's mean square displacement in each step, as the median of the five, and then in each held liquid over its second half:
```
1200 K  0.95 Å²
1600 K  2.24 Å²
2000 K  7.43 Å²
in the liquids: 5.9 8.9 12.0 8.0 9.5 Å²
```

Energies in meV/atom at 0 K. Strongest Bragg peak (S1 has 0.60; above 0.5 not counted as a glass). Share of the nominal anions bonded to another one.
```
melt  quench   E - E(S1)  V/V(S1)  Bragg peak  paired anions
   1  at once      +49.3     1.02        0.15           0.10
   2  at once      +53.4     1.01        0.14           0.10
   3  at once      +43.7     1.03        0.21           0.10
   4  at once      +54.7     1.03        0.12           0.10
   5  at once      +96.1     1.16        0.15           0.10
   1  cooled       +32.6     1.08        0.17           0.10
   2  cooled       +40.2     1.07        0.11           0.10
   3  cooled       +36.9     1.11        0.11           0.10
   4  cooled       +32.9     1.17        0.12           0.10
   5  cooled       +35.0     1.11        0.13           0.10
at once: 5 glasses, lowest +43.7, mean +59.4, standard deviation 20.9
cooled: 5 glasses, lowest +32.6, mean +35.5, standard deviation 3.1
```

The samples are small and were cooled in picoseconds, so a real amorphous film would lie lower, and the limit is an upper bound. The standard deviation is between melts, and leaves out the error of the potential. Only lattices were compared, with nothing calculated of the interface or of reactions at it. Matches in large cells often arise by chance.

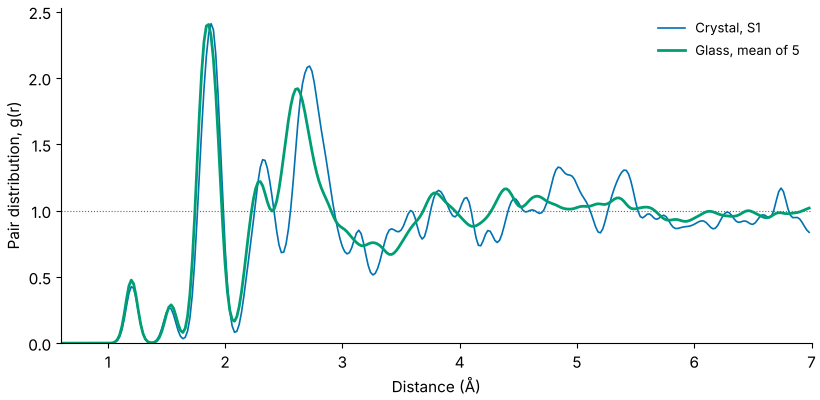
The pair distribution of all atoms in S1 and in the cooled glasses, broadened by 0.05 Å.

Each close polymorph's matches follow. Planes are indexed in the conventional cell on the first line, and a positive strain stretches the film.

```
F1: P1, a b c 6.734 7.190 9.075, angles 95.7 105.3 112.7, from DFT, at this ordering's positions with shared sites taken as one
substrate  face        film plane  cells, film:substrate  area (Å²)  film's strains (%)
Cu         (1 1 1)     (0 1 -1)                     1:12       65.9  +2.71 -1.96
KCl        (0 0 1)     (0 1 0)                       2:6      116.5  +0.95 -2.13
MgF2       (1 1 0)     (0 1 0)                       2:6      118.1  +2.20 -1.93
substrates that match: 3 of 29
```

```
S28: P1, a b c 7.215 7.498 7.526, angles 99.3 105.0 108.7, from DFT
substrate  face        film plane  cells, film:substrate  area (Å²)  film's strains (%)
Pt         (1 1 1)     (1 0 0)                       1:8       53.5  -1.09 -2.94
InP        (1 1 1)     (0 1 0)                       2:7      105.0  +1.09 -0.95
KTaO3      (1 1 1)     (1 0 0)                       2:4      109.9  +0.25 -1.63
Al2O3      (1 1 -2 0)  (0 1 0)                       2:3      106.6  +2.07 -0.40
ZnO        (0 0 0 1)   (1 0 0)                      2:12      108.5  -0.38 -2.24
MgO        (0 0 1)     (0 1 0)                      2:12      105.2  +2.62 -2.30
substrates that match: 9 of 29, the first 6 shown
```

```
S41: P1, a b c 6.879 7.253 16.998, angles 77.8 83.3 66.6, from DFT
substrates that match: 0 of 29
```

```
S16: P1, a b c 6.935 7.224 8.654, angles 91.0 106.4 113.9, from DFT
substrate  face        film plane  cells, film:substrate  area (Å²)  film's strains (%)
Pt         (1 1 1)     (1 0 -1)                     1:10       66.8  +2.37 +0.80
SrTiO3     (0 0 1)     (0 0 1)                       2:6       91.1  +2.26 -2.76
TiO2       (1 1 0)     (0 0 1)                       2:5       95.6  +2.84 +1.49
Ge         (1 1 0)     (0 1 0)                       2:5      113.0  +0.18 -2.03
GaAs       (1 1 0)     (0 1 0)                       2:5      112.8  +0.10 -2.11
KTaO3      (1 1 0)     (0 1 0)                       2:5      112.1  -0.23 -2.43
substrates that match: 9 of 29, the first 6 shown
```

```
S43: P1, a b c 7.189 9.434 12.526, angles 103.1 102.3 108.0, from DFT
substrate  face        film plane  cells, film:substrate  area (Å²)  film's strains (%)
Pt         (1 1 1)     (0 0 1)                      1:10       66.8  +2.82 +0.79
MgO        (1 1 0)     (0 1 0)                       1:7       86.8  +1.23 -2.59
Au         (1 1 1)     (1 -1 0)                     1:16      116.6  +2.12 -1.25
Al2O3      (0 0 0 1)   (1 0 0)                       1:6      117.2  +2.90 -1.04
substrates that match: 4 of 29
```

```
S51: P1, a b c 6.004 6.561 10.896, angles 107.4 91.4 108.6, from DFT
substrate  face        film plane  cells, film:substrate  area (Å²)  film's strains (%)
SiC        (0 0 0 1)   (0 1 0)                       1:8       65.5  +2.72 -2.54
Pt         (1 1 1)     (0 0 1)                      2:11       73.5  +1.49 -3.00
substrates that match: 2 of 29
```

```
F3: P1, a b c 6.839 7.242 9.082, angles 69.8 68.9 63.9, from DFT, at this ordering's positions with shared sites taken as one
substrate  face        film plane  cells, film:substrate  area (Å²)  film's strains (%)
SrTiO3     (1 1 0)     (0 1 1)                       1:3       64.4  +0.92 -1.38
GaP        (1 1 0)     (0 1 1)                       1:3       62.8  -0.40 -2.67
Si         (1 1 0)     (0 1 1)                       1:3       62.6  -0.49 -2.75
MgO        (1 1 1)     (0 1 0)                      2:15      113.8  +1.05 -2.83
substrates that match: 4 of 29
```

```
F2: P1, a b c 7.267 9.001 12.581, angles 70.4 80.9 84.6, from DFT, at this ordering's positions with shared sites taken as one
substrate  face        film plane  cells, film:substrate  area (Å²)  film's strains (%)
MgF2       (1 1 0)     (1 0 1)                       1:6      118.1  +2.08 -1.29
TiO2       (1 1 0)     (1 0 1)                       1:6      114.8  +0.88 -2.97
substrates that match: 2 of 29
```

```
S31: P1, a b c 6.762 7.323 8.934, angles 95.5 105.1 113.3, from DFT
substrate  face        film plane  cells, film:substrate  area (Å²)  film's strains (%)
Pt         (1 1 1)     (1 0 -1)                     1:10       66.8  +2.64 -1.62
MgF2       (1 1 0)     (0 1 0)                       2:6      118.1  +1.83 -0.55
KCl        (0 0 1)     (0 1 0)                       2:6      116.5  +2.18 -2.30
TiO2       (1 1 0)     (0 1 0)                       2:6      114.8  +0.76 -2.36
substrates that match: 4 of 29
```

Those substrates' conventional cells, in Å, as relaxed in r²SCAN+rVV10:
```
Cu       Fm-3m     3.561 3.561 3.561
KCl      Fm-3m     6.230 6.230 6.230
MgF2     P4_2/mnm  4.595 4.595 3.030
Pt       Fm-3m     3.929 3.929 3.929
InP      F-43m     5.887 5.887 5.887
KTaO3    Pm-3m     3.982 3.982 3.982
Al2O3    R-3c      4.750 4.750 12.962
ZnO      P6_3mc    3.231 3.231 5.201
MgO      Fm-3m     4.187 4.187 4.187
SrTiO3   Pm-3m     3.897 3.897 3.897
TiO2     P4_2/mnm  4.583 4.583 2.951
Ge       Fd-3m     5.654 5.654 5.654
GaAs     F-43m     5.649 5.649 5.649
Au       Fm-3m     4.103 4.103 4.103
SiC      P6_3mc    3.074 3.074 10.063
GaP      F-43m     5.439 5.439 5.439
Si       Fd-3m     5.434 5.434 5.434
```
